# Ideal strength: Sr2SnB12O21, polymorph F1

The nominal charges in Sr2SnB12O21 are Sr +2, Sn +2, B +3 and O -2.

## Ideal strength of Sr2SnB12O21, polymorph F1

The ideal strength is the highest stress that a perfect crystal bears before it gives way. A real one fails at its flaws far sooner, but the ideal strength sets the limit, and shows which bonds go first and whether shear or tension is the easier way to fail.

The values are for this polymorph's structure F1-1.

The settings and the unstrained structure are those of the elastic constants: VASP with plane waves up to 600 eV and r²SCAN+rVV10, in a cell of 36 atoms with a 3×3×2 k-mesh. There is no spin polarisation or spin–orbit coupling. A load is applied in steps, each to the last one's relaxed cell. One strain is imposed, and the other five and the atoms relax until those stresses match the unstrained cell's, to forces under 10 meV/Å, or 20 after eight points. A relaxation starts from a guess in the open learned potential PET-OMat, where that stays near the start. That guess could break a bond too soon, so where the stress falls by over 3% straight after its highest, the step is done again without it. A load ends once its stress has fallen by about 2% from its highest, or after twelve steps, or at a step that doesn't settle. So only the first peak is found, which may be a slip or a change of structure rather than a fracture. The first pull is across the most widely spaced planes. The shear slides the most widely spaced planes along their shortest repeat, in one sense only. The cell keeps whatever symmetry the load leaves it, so a weaker way of failing that breaks that symmetry, or needs a larger cell, would be missed. The numbers of k-points and of points in the Fourier grids stay as they were, so along a stretch the k-mesh gets finer and the grids coarser.

For each point the listings have VASP's last cycle, its energy in eV and its stress, and then the largest force. The stress is in kbar, in the order xx, yy, zz, xy, yz, zx, and is positive in compression. In the tables it is multiplied by −0.1 and resolved on the load. It is the true stress, and the strain is the engineering one. Normal stresses first have the finite basis's offset taken off, which is 0.306 GPa, with tension positive, times the unstrained volume over the cell's own. The unstrained cell keeps a stress of -0.071 -0.084 -0.090 -0.003 -0.003 -0.004 GPa, with tension positive and in the order xx, yy, zz, yz, xz, xy. Indices are the conventional cell's, and Cartesian directions refer to the frame that has x along a and y in the plane of a and b. The unstrained cell's last point was:

```
DAV:  14    -0.369570555801E+03   -0.58553E-08   -0.10600E-08  1440   0.128E-03
   1 F= -.36957056E+03 E0= -.36957056E+03  d E =-.124193E-29
  in kB      -2.35208    -2.22008    -2.15950     0.03942     0.02911     0.03412
```

Gaps are followed on the k-mesh alone, whose points are in the calculated cell's reciprocal vectors, so the true one may be smaller.

The levels, in eV, are:

```
on the mesh  k = 0.3333 0.3333 0.5000  highest filled 5.0032  lowest empty 10.3098
on the mesh  k = 0.0000 0.3333 0.5000  highest filled 4.9263  lowest empty 10.1943
```

The gap is 10.1943 − 5.0032 = 5.1911 eV.

### The pull across (0 0 1)

In Cartesian axes the pull is along (0.00, 0.00, 1.00). Each step adds a strain of 4% to the last cell. At step 2 the stress fell when the relaxation started from the guess, so that run is set aside, and from that step on the listings are of runs without one.

Step 1:

```
point 1
DAV:  12    -0.369161210986E+03    0.12207E-05   -0.99397E-07  2088   0.144E-02
   1 F= -.36916121E+03 E0= -.36916121E+03  d E =-.408524E-30
  in kB       0.68511     1.12989  -104.36248    -0.32399     1.22452    -0.01423
  largest force 115.5 meV/Å
point 2
DAV:  11    -0.369175683733E+03    0.60058E-06   -0.75527E-06  2696   0.186E-02
   1 F= -.36917568E+03 E0= -.36917568E+03  d E =-.218659E-28
  in kB      -1.53151    -1.27694   -98.74132    -0.41301    -0.25960    -0.44801
  largest force 108.5 meV/Å
point 3
DAV:   7    -0.369177725853E+03    0.13654E-05   -0.10935E-05  3108   0.317E-02
   1 F= -.36917773E+03 E0= -.36917773E+03  d E =-.366396E-31
  in kB      -3.06587    -2.70502   -99.29896    -0.06493    -0.01766    -0.17902
  largest force 32.4 meV/Å
point 4
DAV:   8    -0.369178606567E+03   -0.34073E-06   -0.18814E-06  2148   0.264E-02
   1 F= -.36917861E+03 E0= -.36917861E+03  d E =-.752608E-21
  in kB      -2.48161    -2.37673   -97.49556     0.00452     0.15100    -0.02506
  largest force 22.0 meV/Å
point 5
DAV:   7    -0.369178760317E+03   -0.30881E-06   -0.98856E-06  3112   0.191E-02
   1 F= -.36917876E+03 E0= -.36917876E+03  d E =-.618451E-19
  in kB      -2.09423    -1.98757   -96.95288     0.04143     0.07066     0.07074
  largest force 11.1 meV/Å
point 6
DAV:   5    -0.369178814220E+03    0.45991E-06   -0.16791E-05  4008   0.268E-02
   1 F= -.36917881E+03 E0= -.36917881E+03  d E =-.311495E-18
  in kB      -2.28480    -2.08517   -96.78028     0.06109     0.01834     0.10056
  largest force 4.2 meV/Å
```

The last point's cell, positions and forces are:

```
  volume of cell :      312.45
      direct lattice vectors                 reciprocal lattice vectors
     6.091924744 -0.011224352 -0.032514945     0.163867412 -0.002248020 -0.052493661
     0.086338983  6.159615842  0.005737897     0.000123694  0.162376680 -0.032878295
     2.686366154  1.681369767  8.313920366     0.000640784 -0.000120857  0.120097593

 POSITION                                       TOTAL-FORCE (eV/Angst)
 -----------------------------------------------------------------------------------
      6.08533      4.38921      2.64957         0.000401     -0.000168     -0.000909
      4.99210      7.33873      5.84875         0.001339      0.000866      0.001634
      6.51871      6.87007      3.53978        -0.000550     -0.000857     -0.004039
      1.67272      3.88404      0.68071         0.001282     -0.000611     -0.001002
      5.87149      7.56952      8.24846        -0.000048      0.001724     -0.000326
      2.01312      2.69960      3.06422         0.001003      0.001021     -0.000742
      3.52570      2.19109      0.86475         0.000444     -0.001008     -0.002784
      7.50215      7.03823      6.20706        -0.000420      0.000628      0.000439
      2.90081      2.91399      5.42659         0.000057     -0.000591     -0.001364
      5.19228      4.17280      0.28108        -0.000017     -0.000642     -0.000860
      3.29978      5.42054      6.46523         0.000023      0.001564     -0.000333
      4.57451      2.39254      3.42526         0.000514      0.000565     -0.001291
      5.30191      3.59896      3.61281        -0.000530      0.000225      0.002065
      1.13653      3.53486      2.10711        -0.000108      0.000228      0.000988
      5.27859      4.81508      1.53764        -0.001023     -0.000851      0.001147
      3.17746      5.77782      8.00998        -0.000673      0.000780      0.000215
      6.66180      5.46755      3.43939        -0.000251      0.000731      0.000805
      4.49883      5.99369      5.91771         0.000030     -0.000510     -0.000226
      2.11365      5.88916      5.81773         0.000253     -0.000235      0.000319
      2.42259      5.06024      0.83923        -0.001772     -0.002020     -0.001065
      7.00844      6.71691      7.63804         0.000098      0.001003     -0.000627
      5.01441      1.90632      7.09211         0.000383      0.000474     -0.002057
      6.26897      1.09692      5.25875         0.000215     -0.000610      0.002498
      3.64217      0.78705      0.74009        -0.001016     -0.001273      0.002651
      2.17953      3.44587      4.30262         0.000545      0.000891      0.001550
      5.22178      1.21315      3.01877         0.002520     -0.000103     -0.000382
      8.15945      2.12146      6.33532         0.000508      0.000051     -0.001230
      1.55364      1.36490      3.20854         0.001730      0.000174      0.002456
      4.02212      2.05491      4.88272        -0.000931      0.000134      0.001143
      3.40356      2.60726      2.43303        -0.000434      0.001514      0.001320
      3.41927      3.96214      6.34511         0.000450     -0.000483     -0.000410
      4.71831      2.79995      0.27551         0.000981     -0.001952     -0.000936
      2.33946      2.71149      0.22069        -0.001445      0.000452      0.000476
      3.29263      5.63359      3.12401        -0.000046     -0.001079      0.001035
      6.20110      4.13052      5.90982        -0.000305     -0.000898      0.000733
      0.35206      1.10935      0.07373        -0.003204      0.000865     -0.000889
 -----------------------------------------------------------------------------------
    total drift:                               -0.005226     -0.006323      0.001860
```

The levels, in eV, are:

```
on the mesh  k = 0.3333 0.3333 0.5000  highest filled 4.6860  lowest empty 10.0869
on the mesh  k = 0.0000 0.3333 0.5000  highest filled 4.5389  lowest empty 9.8592
```

The gap is 9.8592 − 4.6860 = 5.1732 eV.

Step 2:

```
point 1
DAV:  12    -0.367864629735E+03    0.16539E-05   -0.10691E-06  2136   0.153E-02
   1 F= -.36786463E+03 E0= -.36786463E+03  d E =-.233978E-35
  in kB     -41.09105   -37.01761  -239.31670    -1.57943    -6.93507    -4.89426
  largest force 763.4 meV/Å
point 2
DAV:  12    -0.368281578990E+03    0.15506E-05   -0.19513E-06  2128   0.267E-02
   1 F= -.36828158E+03 E0= -.36828158E+03  d E =-.207111E-23
  in kB      -6.74919    -5.14087  -160.41875     0.29439     4.35140    -4.67088
  largest force 520.8 meV/Å
point 3
DAV:  12    -0.368403447564E+03    0.10393E-05   -0.21456E-06  2064   0.169E-02
   1 F= -.36840345E+03 E0= -.36840345E+03  d E =-.166232E-13
  in kB       4.51410     1.67627  -120.84782    -0.28411     4.95320    -3.08772
  largest force 569.1 meV/Å
point 4
DAV:  12    -0.368392088149E+03    0.92802E-06   -0.42340E-06  2376   0.278E-02
   1 F= -.36839209E+03 E0= -.36839209E+03  d E =-.388535E-14
  in kB       9.40632     3.84703   -76.76748     0.04611     3.49379     0.16905
  largest force 772.3 meV/Å
point 5
DAV:  12    -0.368448573824E+03    0.10180E-05   -0.97225E-07  1956   0.241E-02
   1 F= -.36844857E+03 E0= -.36844857E+03  d E =-.954593E-24
  in kB       0.91616     0.34456  -112.97011     0.32889     4.21913    -1.59158
  largest force 182.4 meV/Å
point 6
DAV:  11    -0.368480322839E+03    0.13946E-07   -0.78452E-06  2832   0.259E-02
   1 F= -.36848032E+03 E0= -.36848032E+03  d E =-.249636E-13
  in kB      -3.42575    -2.70204  -103.04951     0.16855     1.77892    -0.63663
  largest force 217.5 meV/Å
point 7
DAV:  13    -0.368501812982E+03   -0.18997E-06   -0.72872E-06  2736   0.140E-02
   1 F= -.36850181E+03 E0= -.36850181E+03  d E =-.829716E-38
  in kB      -3.26820    -3.46687   -80.26544    -0.28732    -1.44852     1.97962
  largest force 375.0 meV/Å
point 8
DAV:  11    -0.368519715793E+03    0.99899E-07   -0.26714E-06  2128   0.103E-02
   1 F= -.36851972E+03 E0= -.36851972E+03  d E =-.444651E-40
  in kB      -1.13381    -2.20127   -76.09608    -0.50828    -1.86239     0.63600
  largest force 190.2 meV/Å
point 9
DAV:   9    -0.368525376867E+03   -0.10593E-06   -0.42997E-06  2452   0.218E-02
   1 F= -.36852538E+03 E0= -.36852538E+03  d E =-.825488E-38
  in kB      -3.61389    -1.69998   -82.52890     0.58200    -0.34278     0.65148
  largest force 190.7 meV/Å
point 10
DAV:   8    -0.368528146050E+03    0.17431E-06   -0.80226E-06  3376   0.268E-02
   1 F= -.36852815E+03 E0= -.36852815E+03  d E =-.243041E-40
  in kB      -1.85851    -1.44026   -79.02854     0.18670    -0.37623     0.66116
  largest force 110.6 meV/Å
point 11
DAV:   7    -0.368528670846E+03    0.58729E-06   -0.56630E-06  2856   0.251E-02
   1 F= -.36852867E+03 E0= -.36852867E+03  d E =-.553799E-11
  in kB      -2.24055    -2.22024   -80.12293    -0.08722    -0.35878     0.13468
  largest force 55.8 meV/Å
point 12
DAV:   6    -0.368528805990E+03    0.31500E-06   -0.10093E-05  3572   0.374E-02
   1 F= -.36852881E+03 E0= -.36852881E+03  d E =-.381623E-40
  in kB      -2.14076    -2.10798   -80.49100    -0.01113    -0.41203     0.42175
  largest force 18.4 meV/Å
```

The last point's cell, positions and forces are:

```
  volume of cell :      324.04
      direct lattice vectors                 reciprocal lattice vectors
     6.090053468 -0.004985504 -0.081310503     0.163543968 -0.001895785 -0.049182292
     0.092915298  6.145678392  0.072075796    -0.000312200  0.163112217 -0.033384541
     2.620007142  1.774164871  8.643821034     0.001541025 -0.001377931  0.115505304

 POSITION                                       TOTAL-FORCE (eV/Angst)
 -----------------------------------------------------------------------------------
      6.08275      4.36283      2.67594        -0.001657     -0.001831     -0.000538
      4.86235      1.28787      6.13151        -0.002544      0.001040      0.005345
      6.41137      0.73911      3.31461         0.005748     -0.007243     -0.008797
      1.65717      3.86484      0.76466         0.003376      0.002216      0.002572
      5.81750      7.60476      8.62088        -0.001879     -0.001046     -0.000343
      2.03294      2.75756      3.27498         0.011976      0.000950     -0.004019
      3.53511      2.13481      0.58214         0.011686     -0.001429     -0.010213
      7.42265      7.12787      6.54358         0.000057     -0.001497     -0.002414
      2.86104      2.97893      5.67465        -0.000269     -0.001308     -0.000809
      5.19227      4.16681      0.28987         0.000539      0.001254     -0.001131
      3.23278      5.49176      6.75530        -0.001381      0.000105     -0.002798
      4.52849      2.47768      3.61075         0.004989      0.001625      0.006957
      5.35536      3.64485      3.73220        -0.002511     -0.002659     -0.001319
      1.14995      3.54266      2.22300         0.002545     -0.001214      0.000718
      5.23190      4.73431      1.58599         0.001059     -0.000678     -0.001782
      3.11101      5.85121      8.43160        -0.004922     -0.000103     -0.001956
      6.68434      5.52044      3.36232        -0.000931      0.005721      0.005184
      4.42232      6.09027      6.25520        -0.001825     -0.001200      0.000836
      2.00618      5.93816      6.20815         0.002142     -0.000783      0.002187
      2.45642      5.01254      0.90160        -0.003177     -0.003407     -0.004191
      6.97034      6.83303      8.01673         0.001464      0.000448      0.001882
      4.89560      1.97976      7.44601        -0.003604      0.002187      0.004204
      6.20080      1.25349      5.64430         0.009365     -0.002520      0.000552
      3.62936      0.77949      0.71082         0.002933      0.001737     -0.001936
      2.08033      3.48491      4.57276         0.003372     -0.003559     -0.001905
      5.14669      1.24544      3.19756        -0.007762      0.004452     -0.003355
      2.08372      2.18487      6.65892         0.000464      0.003083     -0.000578
      1.51418      1.41930      3.36548         0.003095      0.003108      0.003151
      4.03336      2.19541      5.15415        -0.004234      0.002665     -0.003446
      3.37846      2.72068      2.76204        -0.017074      0.002112      0.006575
      3.37389      4.04669      6.62935        -0.000106     -0.000416     -0.001658
      4.68603      2.79235      0.20956        -0.006385     -0.005008      0.003636
      2.29852      2.67542      0.27381        -0.003817      0.003546      0.003405
      3.28097      5.62406      3.16947         0.000624      0.000536      0.002759
      6.15708      4.19703      5.98235        -0.002037      0.000635      0.001893
      3.07412      2.81333      8.59122         0.000683     -0.001521      0.001331
 -----------------------------------------------------------------------------------
    total drift:                               -0.002319     -0.001167     -0.003483
```

The levels, in eV, are:

```
on the mesh  k = 0.3333 0.3333 0.5000  highest filled 4.2519  lowest empty 9.7656
on the mesh  k = 0.0000 0.3333 0.0000  highest filled 4.0580  lowest empty 9.4778
```

The gap is 9.4778 − 4.2519 = 5.2259 eV.

The table follows the longest of each kind of bond that the unstrained crystal has, which are the contacts within 1.2 times an atom's nearest distance and under 1 Å longer than the sum of the covalent radii, or else under 1.1 times that sum, counting only a cation's distances to anions. Together, the steps are:

| strain (%) | stress (GPa) | energy (meV/atom) | volume (Å³/atom) | space group | gap on the mesh (eV) | longest B–O (Å) | longest Sn–O (Å) | longest Sr–O (Å) |
| --- | --- | --- | --- | --- | --- | --- | --- | --- |
| 0.00 | -0.090 | 0.00 | 8.419 | P1 | 5.191 | 1.581 | 2.733 | 2.879 |
| 4.00 | 9.381 | 10.88 | 8.679 | P1 | 5.173 | 1.775 | 3.221 | 3.064 |
| 8.17 | 7.763 | 28.94 | 9.001 | P1 | 5.226 | 2.395 | 3.619 | 3.323 |

In the relaxed steps the other five stresses stay within 0.044 GPa of the unstrained cell's. The first step's rise in stress over its strain is 236.8 GPa, where the elastic tensor, calculated separately, gives 311.9 for a very small one. The work of a step is the mean of stress times volume at its two ends, times its logarithmic strain, summed over the components. Up to step 1 that comes to 9.9 meV per atom, against a rise in energy of 10.9.

The highest stress is 9.38 GPa, at step 1, so the peak lies at a strain between 0.0 and 8.2%. If the curve bends downwards, no step rises by more than the one before it, so the peak is at most 2 × 9.381 − (-0.090) = 18.85 GPa. The strength is then 9.38 to 18.85 GPa. At step 2 the bond that has stretched most in proportion, which need not be the longest, is B–O, from 1.58 Å at rest to 2.40.

### The shear on (0 0 −1) along [1 0 0]

In Cartesian axes the plane's normal is (0.00, 0.00, -1.00), and the side that it faces slides along (1.00, 0.00, 0.00). Each step adds a strain of 5.3% to the last cell. At step 3 the stress fell when the relaxation started from the guess, so that run is set aside, and from that step on the listings are of runs without one.

Step 1:

```
point 1
DAV:  12    -0.369218701014E+03    0.86575E-06   -0.10044E-06  2016   0.167E-02
   1 F= -.36921870E+03 E0= -.36921870E+03  d E =-.192358E-35
  in kB      -2.04631    -1.71562    -2.38260     0.99183     0.83495    67.62994
  largest force 90.3 meV/Å
point 2
DAV:   8    -0.369222520677E+03    0.10488E-05   -0.14484E-05  3984   0.626E-02
   1 F= -.36922252E+03 E0= -.36922252E+03  d E =-.351838E-20
  in kB      -2.34239    -2.45635    -2.12581    -0.05959     0.29479    67.92777
  largest force 12.3 meV/Å
point 3
DAV:   7    -0.369222796945E+03   -0.29758E-06   -0.62533E-06  2880   0.191E-02
   1 F= -.36922280E+03 E0= -.36922280E+03  d E =-.523417E-14
  in kB      -2.29241    -2.21896    -2.11644    -0.02710     0.13753    67.79904
  largest force 9.1 meV/Å
point 4
DAV:  11    -0.369212114190E+03   -0.11082E-05   -0.12606E-05  3540   0.200E-02
   1 F= -.36921211E+03 E0= -.36921211E+03  d E =-.746674E-26
  in kB       0.02498    -0.00720    -0.34447    -0.07851    -0.20464    66.55104
  largest force 206.5 meV/Å
point 5
DAV:  11    -0.369222913390E+03    0.55977E-06   -0.86728E-06  2900   0.270E-02
   1 F= -.36922291E+03 E0= -.36922291E+03  d E =-.269879E-11
  in kB      -2.15749    -1.84973    -1.93167     0.05335     0.01423    67.70094
  largest force 11.5 meV/Å
point 6
DAV:   7    -0.369223030675E+03   -0.32446E-06   -0.19795E-06  2040   0.143E-02
   1 F= -.36922303E+03 E0= -.36922303E+03  d E =-.487703E-40
  in kB      -2.63107    -2.26989    -2.41408     0.11287    -0.05689    67.51160
  largest force 6.0 meV/Å
```

The last point's cell, positions and forces are:

```
  volume of cell :      305.03
      direct lattice vectors                 reciprocal lattice vectors
     6.126625634 -0.023472390 -0.000311895     0.163211976 -0.001994816 -0.046488718
     0.074510842  6.177919660 -0.003500854     0.000618328  0.161840224 -0.033713176
     2.315469845  1.669618656  8.057478038     0.000006586  0.000070240  0.124091865

 POSITION                                       TOTAL-FORCE (eV/Angst)
 -----------------------------------------------------------------------------------
      6.00189      4.39936      2.61651         0.000399      0.001631      0.000149
      4.64725      1.16720      5.64206         0.001698      0.000140     -0.000288
      6.36840      6.88592      3.53876        -0.001931     -0.002949     -0.001263
      1.65924      3.89571      0.63799         0.001021      0.000129      0.003746
      5.50170      7.57080      7.98414        -0.001403      0.002989      0.001708
      1.84722      2.68042      2.95894         0.002627      0.001121     -0.000809
      3.48106      2.22903      0.85953         0.000140     -0.004544     -0.000191
      7.28088      7.03796      6.00812        -0.001589     -0.001189     -0.000711
      2.66963      2.92900      5.30358         0.002308     -0.001423     -0.002793
      5.22242      4.17653      0.25598         0.000354      0.001307      0.005632
      3.02920      5.40937      6.23307        -0.000378     -0.001245     -0.000945
      4.42859      2.37572      3.32248         0.001586     -0.001046      0.001080
      5.17555      3.57663      3.50777        -0.000773     -0.001263      0.001022
      1.03837      3.54192      2.01256         0.000832      0.001471     -0.003358
      5.26468      4.87335      1.48365         0.001078      0.000624     -0.002660
      2.82480      5.79238      7.73443        -0.001778      0.002258     -0.001465
      6.52399      5.46201      3.41804        -0.000140      0.002724     -0.000447
      4.25352      5.99531      5.69342        -0.000820      0.000872      0.001067
      1.86516      5.91419      5.56578        -0.002026      0.002024      0.000058
      2.42759      5.08221      0.82957        -0.000701     -0.002252     -0.002768
      6.69101      6.67573      7.37387         0.001156      0.000878     -0.001858
      4.75125      1.89122      6.84600        -0.000191     -0.002243     -0.003003
      6.07054      1.08863      5.05118        -0.001004      0.000589      0.001971
      3.72533      0.80379      0.68530         0.001950      0.001716     -0.000265
      1.96778      3.42887      4.16452        -0.000330     -0.000798      0.000961
      5.11212      1.20374      2.89167        -0.002332     -0.002250      0.000852
      1.80948      2.12225      6.20628         0.000233      0.002297      0.005558
      1.39712      1.34177      3.07768         0.001634     -0.000436     -0.001577
      3.81031      2.02810      4.70338        -0.002012     -0.000737     -0.001327
      3.28614      2.58915      2.35021        -0.002027      0.002013     -0.000162
      3.18905      3.98377      6.11144        -0.001186      0.000790      0.002697
      4.74977      2.80711      0.31879         0.002289     -0.003331     -0.003147
      2.36343      2.74790      0.17601        -0.002775      0.001026      0.000944
      3.12675      5.63147      3.14521         0.001356      0.002322      0.000732
      5.92785      4.11665      5.82006        -0.000364      0.000309     -0.000928
      6.14054      0.97346      0.40654         0.003100     -0.003522      0.001787
 -----------------------------------------------------------------------------------
    total drift:                                0.006505     -0.000404     -0.004027
```

The levels, in eV, are:

```
on the mesh  k = 0.3333 0.3333 0.5000  highest filled 4.9033  lowest empty 10.2711
on the mesh  k = 0.0000 0.3333 0.5000  highest filled 4.8117  lowest empty 10.1319
```

The gap is 10.1319 − 4.9033 = 5.2286 eV.

Step 2:

```
point 1
DAV:  12    -0.368231607474E+03    0.87283E-06   -0.11056E-06  2048   0.158E-02
   1 F= -.36823161E+03 E0= -.36823161E+03  d E =-.283171E-11
  in kB      -2.15846    -0.98187    -2.17080     1.13974     1.20746   125.69086
  largest force 76.2 meV/Å
point 2
DAV:   8    -0.368235069131E+03    0.10908E-05   -0.15989E-05  3568   0.432E-02
   1 F= -.36823507E+03 E0= -.36823507E+03  d E =-.122998E-28
  in kB      -2.29686    -2.05385    -2.07294    -0.06499     0.18800   125.55994
  largest force 18.5 meV/Å
point 3
DAV:   7    -0.368235317959E+03   -0.30055E-06   -0.45878E-06  2432   0.211E-02
   1 F= -.36823532E+03 E0= -.36823532E+03  d E =-.211606E-22
  in kB      -2.33044    -2.24349    -2.16100     0.01123     0.05369   125.40851
  largest force 7.6 meV/Å
```

The last point's cell, positions and forces are:

```
  volume of cell :      308.14
      direct lattice vectors                 reciprocal lattice vectors
     6.128028011 -0.058611344 -0.000327569     0.163172315 -0.001078637 -0.037427412
     0.039278217  6.180376569 -0.006873752     0.001545328  0.161755607 -0.033276946
     1.876546834  1.655320638  8.133477096     0.000007878  0.000136659  0.122919016

 POSITION                                       TOTAL-FORCE (eV/Angst)
 -----------------------------------------------------------------------------------
      5.85236      4.37163      2.63433         0.000772     -0.002426      0.002131
      4.34095      1.14891      5.68242         0.001494     -0.000266      0.001373
      6.12227      6.84880      3.59210         0.003252      0.001028      0.001252
      1.60740      3.87918      0.63277         0.001987      0.000353      0.001674
      5.04316      7.54395      8.04662         0.000566     -0.002318     -0.000069
      1.66759      2.67527      2.97973         0.001689     -0.002600      0.000994
      3.40691      2.21255      0.87820         0.002362      0.001840      0.001500
      6.93401      6.99822      6.06038         0.001511     -0.001846      0.001561
      2.38299      2.92194      5.35371        -0.000751     -0.001767      0.000870
      5.19417      4.15126      0.24339         0.001777     -0.000981     -0.000462
      2.65760      5.38842      6.28988         0.001309      0.000199      0.001510
      4.23840      2.34016      3.34775         0.001146      0.000326      0.002908
      5.01226      3.53166      3.49979        -0.000094      0.002085     -0.001685
      0.94073      3.56366      2.02256        -0.002155      0.001861     -0.000652
      5.20332      4.86270      1.46658        -0.000920      0.002679     -0.001914
      2.36993      5.75414      7.80782        -0.003159     -0.000611     -0.001671
      6.32185      5.42992      3.46343         0.000529      0.000788     -0.000540
      3.88874      5.99018      5.75544        -0.000764     -0.001009      0.000053
      1.49703      5.88740      5.63642        -0.001242     -0.000730     -0.000851
      2.40165      5.05918      0.80115         0.001431     -0.000885     -0.001812
      6.29311      6.65986      7.42957        -0.003851     -0.001828      0.000897
      4.41555      1.87403      6.88384         0.001663      0.000411     -0.001624
      5.78675      1.03529      5.10094        -0.001112     -0.000338     -0.002915
      3.70107      0.78928      0.69932        -0.001940     -0.000180      0.000984
      1.75783      3.42353      4.17987         0.000670      0.000649     -0.000807
      4.91010      1.14749      2.93881         0.000503      0.000841     -0.002213
      1.51441      2.10422      6.23895         0.000909     -0.001266     -0.004968
      1.18743      1.34619      3.12361        -0.002169     -0.000020     -0.000926
      3.57924      2.02792      4.73399         0.000934      0.001665     -0.002579
      3.12990      2.54017      2.37464        -0.002594      0.000264     -0.001734
      2.87432      3.97932      6.15560         0.000644      0.000933      0.000640
      4.69033      2.79534      0.34737        -0.003313      0.002032      0.002165
      2.30135      2.71835      0.19497         0.000436      0.003637     -0.000556
      2.86858      5.61964      3.18669        -0.001322      0.001015      0.000712
      5.55762      4.08932      5.87897        -0.001307     -0.000905     -0.000283
      6.03943      0.91714      0.48766         0.001105     -0.002627      0.007040
 -----------------------------------------------------------------------------------
    total drift:                                0.007648      0.006111     -0.007237
```

The levels, in eV, are:

```
on the mesh  k = 0.3333 0.3333 0.5000  highest filled 4.7836  lowest empty 10.1073
on the mesh  k = 0.0000 0.3333 0.0000  highest filled 4.6031  lowest empty 10.0204
```

The gap is 10.0204 − 4.7836 = 5.2368 eV.

Step 3:

```
point 1
DAV:  12    -0.366516854099E+03    0.17862E-05   -0.69971E-07  2040   0.115E-02
   1 F= -.36651685E+03 E0= -.36651685E+03  d E =-.327970E-26
  in kB       0.68436    -2.79203    40.19318   -10.14210    -7.65111   208.62921
  largest force 910.9 meV/Å
point 2
DAV:  12    -0.366686008778E+03   -0.69429E-06   -0.11010E-06  2088   0.140E-02
   1 F= -.36668601E+03 E0= -.36668601E+03  d E =-.357690E-28
  in kB       1.52592    -2.09404    -2.16319    -2.76824    -1.12989   167.90445
  largest force 197.5 meV/Å
point 3
DAV:  12    -0.366694901298E+03   -0.61894E-06   -0.89057E-06  3064   0.140E-02
   1 F= -.36669490E+03 E0= -.36669490E+03  d E =-.855012E-37
  in kB      -1.87781    -0.73133    -5.30777     1.00691     1.12981   167.62610
  largest force 180.7 meV/Å
point 4
DAV:  11    -0.366709444180E+03   -0.36122E-06   -0.20935E-06  2184   0.113E-02
   1 F= -.36670944E+03 E0= -.36670944E+03  d E =-.408073E-35
  in kB      -1.42075    -1.29375    -1.80720     0.09898     0.00771   169.58016
  largest force 69.3 meV/Å
point 5
DAV:  10    -0.366714865853E+03    0.11208E-05   -0.23536E-06  2156   0.281E-02
   1 F= -.36671487E+03 E0= -.36671487E+03  d E =-.169437E-31
  in kB      -0.05013    -1.37949    -0.53204    -0.71422    -0.50026   167.43121
  largest force 91.4 meV/Å
point 6
DAV:  11    -0.366727847194E+03   -0.15792E-05   -0.12106E-05  3160   0.206E-02
   1 F= -.36672785E+03 E0= -.36672785E+03  d E =-.718814E-20
  in kB       1.52235    -1.22485     0.45043    -1.75046    -0.62217   160.62374
  largest force 216.9 meV/Å
point 7
DAV:  12    -0.366765318917E+03   -0.94185E-06   -0.12724E-06  1984   0.113E-02
   1 F= -.36676532E+03 E0= -.36676532E+03  d E =-.238012E-30
  in kB       5.80963     0.70593     2.35882    -4.24072     0.40735   145.27041
  largest force 503.5 meV/Å
point 8
DAV:  12    -0.366739798629E+03   -0.11311E-05   -0.41677E-06  2440   0.179E-02
   1 F= -.36673980E+03 E0= -.36673980E+03  d E =-.889706E-15
  in kB      10.86807     3.11508     5.82740    -7.30547     3.58454   119.33100
  largest force 1095.2 meV/Å
point 9
DAV:  10    -0.366793530563E+03    0.17687E-05   -0.99014E-06  3488   0.361E-02
   1 F= -.36679353E+03 E0= -.36679353E+03  d E =-.239721E-17
  in kB       3.26757    -1.33386    -5.39347    -5.56041     2.64683   139.82494
  largest force 413.5 meV/Å
point 10
DAV:   9    -0.366865395055E+03    0.15639E-05   -0.15687E-05  4096   0.410E-02
   1 F= -.36686540E+03 E0= -.36686540E+03  d E =-.107339E-14
  in kB       7.87012     2.84406    -6.30674    -6.85999     3.68492   130.22469
  largest force 504.1 meV/Å
point 11
DAV:  11    -0.366970743798E+03   -0.84744E-06   -0.14297E-06  2152   0.128E-02
   1 F= -.36697074E+03 E0= -.36697074E+03  d E =-.818226E-38
  in kB      17.78342    11.61605    -2.22910    -6.94310     4.02480   122.26012
  largest force 432.4 meV/Å
point 12
DAV:  12    -0.366978960112E+03    0.39879E-06   -0.31414E-06  2116   0.315E-02
   1 F= -.36697896E+03 E0= -.36697896E+03  d E =-.131427E-30
  in kB      13.02351    13.56134    -3.05505    -6.75358     2.66160   106.26289
  largest force 1530.8 meV/Å
point 13
DAV:  10    -0.367027303436E+03    0.56967E-06   -0.11197E-05  3544   0.178E-02
   1 F= -.36702730E+03 E0= -.36702730E+03  d E =-.184728E-12
  in kB      11.24662     8.33931    -4.74027    -6.61221     3.86599   123.76199
  largest force 505.1 meV/Å
point 14
DAV:  10    -0.367097276353E+03   -0.14379E-06   -0.17822E-06  2096   0.254E-02
   1 F= -.36709728E+03 E0= -.36709728E+03  d E =-.752431E-27
  in kB       7.91804     7.14246    -4.56632    -4.67380     2.63064   116.19833
  largest force 271.4 meV/Å
point 15
DAV:  12    -0.367171786593E+03   -0.30084E-06   -0.84631E-07  1856   0.127E-02
   1 F= -.36717179E+03 E0= -.36717179E+03  d E =-.828634E-31
  in kB       3.89854     2.91880    -3.60487    -4.17719     2.71772   107.41448
  largest force 278.7 meV/Å
point 16
DAV:  12    -0.367243063145E+03   -0.57128E-06   -0.11512E-06  1904   0.154E-02
   1 F= -.36724306E+03 E0= -.36724306E+03  d E =-.103882E-28
  in kB      -3.10840    -1.41003    -3.84966    -3.35978     0.27350    92.61612
  largest force 447.1 meV/Å
point 17
DAV:  12    -0.367297259868E+03    0.80163E-06   -0.14687E-06  1920   0.240E-02
   1 F= -.36729726E+03 E0= -.36729726E+03  d E =-.549407E-31
  in kB      -5.37068     1.25231     1.33337     0.29896    -3.85075    78.44205
  largest force 562.4 meV/Å
point 18
DAV:  11    -0.367327707851E+03   -0.16373E-05   -0.41593E-06  2348   0.133E-02
   1 F= -.36732771E+03 E0= -.36732771E+03  d E =-.127537E-11
  in kB     -11.24859    -4.79963    -3.93960    -1.41232    -4.58173    73.77615
  largest force 636.4 meV/Å
```

The last point's cell, positions and forces are:

```
  volume of cell :      334.47
      direct lattice vectors                 reciprocal lattice vectors
     6.463208817 -0.341977254 -0.001872651     0.155062908  0.006602743 -0.028853841
    -0.242169201  6.368099952  0.155801398     0.008363126  0.158263407 -0.037303273
     1.444976077  1.853979539  8.189673819    -0.000123644 -0.003009313  0.122808050

 POSITION                                       TOTAL-FORCE (eV/Angst)
 -----------------------------------------------------------------------------------
      5.54674      4.46429      2.85062         0.112593     -0.018018     -0.509364
      4.07001      7.40333      5.79493         0.039841     -0.010881     -0.091412
      6.19831      0.54987      3.64559        -0.044591     -0.105980      0.134047
      1.52507      3.87474      0.74251        -0.116942      0.052468      0.143527
      4.17352      8.02142      8.31824        -0.178142     -0.428828      0.435251
      1.54775      2.78515      3.05827         0.061309     -0.182325      0.120339
      3.40486      2.25264      0.99058        -0.020989     -0.083402      0.084511
      6.71128      6.94195      6.21490         0.036015      0.029342     -0.095656
      1.72278      3.27154      5.55978        -0.082796      0.021275      0.187638
      5.37110      3.96501      0.27815         0.022827      0.111463      0.147388
      2.14529      5.66572      6.50074         0.000426     -0.035775      0.084434
      4.28910      2.21371      3.38281         0.012023      0.044472      0.123678
      5.07565      3.43508      3.62123        -0.134585     -0.111364      0.121110
      0.95486      3.52219      2.03002        -0.073311      0.004840     -0.067379
      5.28703      4.72508      1.52124         0.083330      0.057121      0.209178
      1.82549      5.95460      7.98923        -0.073166     -0.088276     -0.065363
      6.15229      5.46296      3.56434        -0.086628      0.346710      0.134797
      3.46766      6.12445      6.04137        -0.027996     -0.143016     -0.002378
      1.10350      6.22646      5.71686         0.051813     -0.107853     -0.068387
      2.19743      5.16123      0.88677         0.343475      0.426984     -0.118043
      6.13674      6.52828      7.45935        -0.194721      0.087315      0.123621
      4.43668      1.87775      6.82225        -0.069603      0.245254     -0.092983
      5.55008      7.06079      5.25109         0.035011      0.022847     -0.054413
      3.52902      0.76933      0.80138         0.058395     -0.203707     -0.122741
      1.77423      3.59605      4.22020         0.004148     -0.020809     -0.079264
      5.12476      1.07982      2.83227        -0.059344      0.079261      0.077004
      1.08378      2.23895      6.17581         0.218664      0.205828     -0.045477
      1.02537      1.48610      3.31300        -0.011706      0.037807     -0.071486
      3.68845      1.76329      4.59712        -0.032739     -0.063439      0.006719
      3.18713      2.48206      2.43831        -0.097461     -0.021129     -0.063732
      2.21894      4.20471      6.42949        -0.133314     -0.095509     -0.225307
      4.77752      2.63274      0.47922         0.192407     -0.127154     -0.087138
      2.37692      2.83116      0.24463         0.241966     -0.077544     -0.314478
      2.34233      5.99285      3.37616        -0.059615      0.007301      0.042108
      5.08304      4.31590      6.15072         0.009518      0.063066     -0.015359
      6.01873      0.80696      0.73463        -0.026114      0.081653      0.015009
 -----------------------------------------------------------------------------------
    total drift:                               -0.003730      0.007465     -0.000385
```

The levels, in eV, are:

```
on the mesh  k = 0.3333 0.3333 0.5000  highest filled 3.6956  lowest empty 8.3189
on the mesh  k = 0.3333 0.0000 0.5000  highest filled 3.5464  lowest empty 8.2651
```

The gap is 8.2651 − 3.6956 = 4.5695 eV.

The table follows the longest of each kind of bond that the unstrained crystal has, which are the contacts within 1.2 times an atom's nearest distance and under 1 Å longer than the sum of the covalent radii, or else under 1.1 times that sum, counting only a cation's distances to anions. Together, the steps are:

| strain (%) | stress (GPa) | energy (meV/atom) | volume (Å³/atom) | space group | gap on the mesh (eV) | longest B–O (Å) | longest Sn–O (Å) | longest Sr–O (Å) |
| --- | --- | --- | --- | --- | --- | --- | --- | --- |
| 0.00 | 0.003 | 0.00 | 8.419 | P1 | 5.191 | 1.581 | 2.733 | 2.879 |
| 5.33 | 6.751 | 9.65 | 8.473 | P1 | 5.229 | 1.609 | 2.830 | 2.924 |
| 10.70 | 12.541 | 37.09 | 8.559 | P1 | 5.237 | 1.651 | 3.013 | 3.009 |
| 17.00 | 7.378 | 62.30 | 9.291 | P1 | 4.569 | 2.658 | 3.027 | 3.849 |

At step 3 the atoms were still moving when the relaxation stopped, with a force of 636 meV/Å, so that row is no relaxed state. In the relaxed steps the other five stresses stay within 0.030 GPa of the unstrained cell's. The first step's rise in stress over its strain is 126.5 GPa, where the elastic tensor, calculated separately, gives 133.4 for a very small one. The work of a step is the mean of stress times volume at its two ends, times its logarithmic strain, summed over the components. Up to step 2 that comes to 36.7 meV per atom, against a rise in energy of 37.1.

The stress was at its highest in the last relaxed step, and the next step did not settle, so that stress, 12.54 GPa at a strain of 10.7%, is only a lower bound on this path's strength.

### All the loads

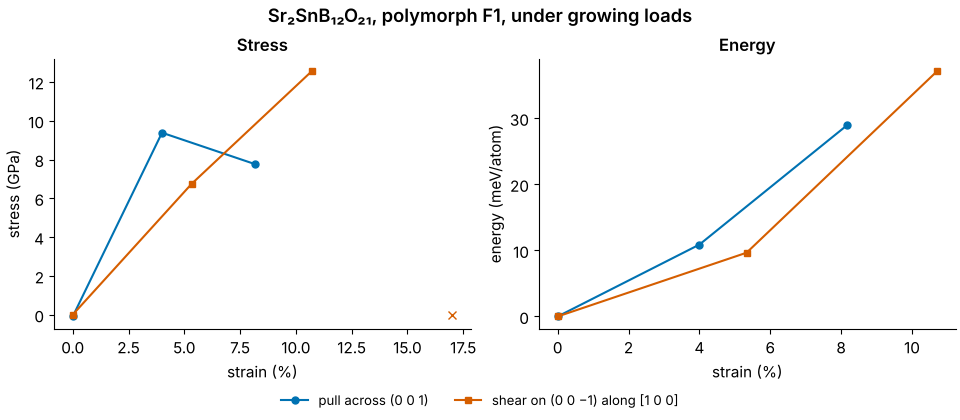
The stress (left) and the energy (right) of polymorph F1 along each load, with the other strains and the atoms relaxed at every step. A curve's peak, which lies near its highest point, is its ideal strength. A curve that ends without a peak gives only a lower bound on its strength. A cross at zero stress marks the strain of a further step, which isn't drawn since its atoms didn't settle.

In the shear on (0 0 −1) along [1 0 0], the atoms were still moving when the last step stopped, with a force of 636 meV/Å. By then the volume had changed by +8.5% in that step, so the structure may have been changing into another. These strengths are for a perfect crystal at 0 K, with its symmetry kept, and along these loads alone. The weakest direction may be another, and vibrations and flaws would lower them all. Their ranges come from the steps' size alone, and leave out the k-mesh and the functional's error.
